# Thermal conductivity of the lattice: LiAgH2O2, polymorph S2

The DFT runs are in VASP (r²SCAN+rVV10).

The nominal charges in LiAgH2O2 are Li +1, Ag +1, H +1 and O -2.

The phonons here are calculated in the learned interatomic potential that was used for the structure search.

Phonons carry heat in two ways. Each mode travels as a particle until it is scattered, which gives κ = Σ c·v·v·τ/V from its heat capacity c, group velocity v and lifetime τ. Where branches lie closer together than their widths, heat also passes between them like a wave. That second part, the coherence, comes from the terms of the Green–Kubo formula that join two different branches at one wave vector, each weighted by a Lorentzian of their difference in frequency with the sum of their widths. It is negligible in simple crystals, but its share grows with temperature, and it can dominate in large or soft cells. Both need the modes' widths, and so the cubic part of the energy.

## Polymorph S2

The structure (24 atoms in the primitive cell) is at rest in the potential, and its harmonic constants come from a supercell of 528 atoms.

### How anharmonic it is

Six supercells were drawn at each temperature from the harmonic phonons' own distribution of displacements, with zero-point motion and without modes under 0.3 THz. The measure is the rms of the force that the harmonic constants miss, over the rms of the whole force. Perturbation theory is taken here to be rough where that passes 0.4.

| T (K) | All atoms | H | Li | O | Ag |
| --- | --- | --- | --- | --- | --- |
| 100 | 0.482 | 0.487 | 0.303 | 0.484 | 0.209 |
| 300 | 0.493 | 0.502 | 0.357 | 0.496 | 0.264 |
| 600 | 0.550 | 0.562 | 0.457 | 0.552 | 0.385 |

### Third-order force constants

Each atom of the primitive cell was moved by ±0.03 Å along each axis, together with each atom within 4.84 Å of it, in a supercell of 192 atoms. That took 41,472 supercells. From the force F on a third atom, Φ = −[F(+,+) − F(+,−) − F(−,+) + F(−,−)]/(4h²), where h is the step. The constants were kept for the 26,664 ordered sets of three atoms, the first in the primitive cell, that all lie within that range of one another. They should not depend on the order of the three, and averaging over the orders changed them by 0.37%. They should also sum to zero over any one atom, since moving the whole crystal costs nothing. The cut-off breaks that rule slightly, and restoring it changed them by 0.24%.

### Widths

A mode decays into two others, or merges with one, at a rate given by the golden rule, and its width is that rate over 2π. The sum runs over a mesh of 252 wave vectors, of which 88 are distinct, with tetrahedra for the conservation of energy. Natural isotopes add a width that doesn't depend on temperature. Widths here are full widths in THz, and a lifetime is τ = 1/(2π × width). These are the optical modes at Γ. The rule fails for a mode that is wider than its frequency, and overstates the isotopes' width in a flat branch. No separate long-range electric term is added to the phonons, so the splitting of longitudinal from transverse optical modes is missing at Γ and rough near it.

| Mode | THz | Width at 100 K | 300 K | 600 K | From isotopes | Lifetime at 300 K (ps) |
| --- | --- | --- | --- | --- | --- | --- |
| 4 | 1.58 | 0.0043 | 0.0186 | 0.0410 | 0.0003 | 8.43 |
| 5 | 1.72 | 0.0084 | 0.0330 | 0.0693 | 0.0002 | 4.79 |
| 6 | 2.20 | 0.0028 | 0.0113 | 0.0236 | 0.0006 | 13.4 |
| 7 | 2.34 | 0.0029 | 0.0106 | 0.0220 | 0.0004 | 14.4 |
| 8 | 2.38 | 0.0059 | 0.0281 | 0.0612 | 0.0002 | 5.63 |
| 9 | 2.44 | 0.0116 | 0.0473 | 0.0996 | 0.0002 | 3.35 |
| 10 | 2.74 | 0.0078 | 0.0405 | 0.0912 | 0.0008 | 3.86 |
| 11 | 3.34 | 0.0228 | 0.0908 | 0.1949 | 0.0008 | 1.74 |
| 12 | 3.35 | 0.0130 | 0.0521 | 0.1115 | 0.0008 | 3.01 |
| 13 | 3.38 | 0.0123 | 0.0390 | 0.0794 | 0.0008 | 4.00 |
| 14 | 3.83 | 0.0301 | 0.1320 | 0.2924 | 0.0001 | 1.20 |
| 15 | 3.88 | 0.0054 | 0.0216 | 0.0458 | 0.0001 | 7.34 |
| 16 | 3.96 | 0.0182 | 0.0756 | 0.1642 | 0.0001 | 2.10 |
| 17 | 4.01 | 0.0274 | 0.1127 | 0.2466 | 0.0002 | 1.41 |
| 18 | 4.83 | 0.0825 | 0.2811 | 0.5857 | 0.0002 | 0.566 |
| 19 | 5.88 | 0.0352 | 0.1371 | 0.2917 | 0.0008 | 1.15 |
| 20 | 6.30 | 0.0431 | 0.1786 | 0.3940 | 0.0007 | 0.888 |
| 21 | 6.53 | 0.0560 | 0.2288 | 0.5160 | 0.0004 | 0.694 |
| 22 | 7.12 | 0.0324 | 0.1214 | 0.2593 | 0.0013 | 1.30 |
| 23 | 7.90 | 0.0700 | 0.2265 | 0.4771 | 0.0006 | 0.701 |
| 24 | 8.11 | 0.0374 | 0.1475 | 0.3399 | 0.0009 | 1.07 |
| 25 | 8.86 | 0.0877 | 0.2879 | 0.6036 | 0.0019 | 0.549 |
| 26 | 9.20 | 0.0909 | 0.2680 | 0.5472 | 0.0016 | 0.590 |
| 27 | 9.85 | 0.1245 | 0.3525 | 0.7136 | 0.0005 | 0.451 |
| 28 | 9.98 | 0.0709 | 0.2218 | 0.4550 | 0.0000 | 0.718 |
| 29 | 11.27 | 0.1082 | 0.3254 | 0.6674 | 0.2632 | 0.270 |
| 30 | 11.37 | 0.1135 | 0.3470 | 0.7087 | 0.0895 | 0.365 |
| 31 | 11.55 | 0.0942 | 0.3107 | 0.6469 | 0.0358 | 0.459 |
| 32 | 11.74 | 0.0845 | 0.2991 | 0.6360 | 0.0171 | 0.503 |
| 33 | 12.61 | 0.1032 | 0.3413 | 0.7153 | 0.0140 | 0.448 |
| 34 | 12.73 | 0.1014 | 0.3480 | 0.7204 | 0.0282 | 0.423 |
| 35 | 12.92 | 0.1679 | 0.4834 | 0.9829 | 0.1393 | 0.256 |
| 36 | 12.94 | 0.1929 | 0.6342 | 1.3107 | 0.0711 | 0.226 |
| 37 | 13.12 | 0.1161 | 0.3751 | 0.7725 | 0.0056 | 0.418 |
| 38 | 13.50 | 0.1645 | 0.3829 | 0.7512 | 0.0910 | 0.336 |
| 39 | 13.80 | 0.1410 | 0.3704 | 0.7493 | 0.0499 | 0.379 |
| 40 | 14.53 | 0.1677 | 0.3730 | 0.7190 | 0.0029 | 0.423 |
| 41 | 14.55 | 0.0964 | 0.2333 | 0.4598 | 0.0086 | 0.658 |
| 42 | 14.60 | 0.1960 | 0.5829 | 1.2033 | 0.0165 | 0.266 |
| 43 | 14.74 | 0.1290 | 0.2960 | 0.5729 | 0.0047 | 0.529 |
| 44 | 14.86 | 0.1387 | 0.3087 | 0.5949 | 0.0059 | 0.506 |
| 45 | 15.21 | 0.3264 | 0.7807 | 1.5287 | 0.0183 | 0.199 |
| 46 | 15.68 | 0.1745 | 0.4333 | 0.8611 | 0.2522 | 0.232 |
| 47 | 16.00 | 0.1962 | 0.4240 | 0.8238 | 0.2208 | 0.247 |
| 48 | 17.00 | 0.2233 | 0.5236 | 1.0285 | 0.0773 | 0.265 |
| 49 | 18.48 | 0.5463 | 1.2602 | 2.4768 | 0.0000 | 0.126 |
| 50 | 19.49 | 0.3811 | 0.8195 | 1.6164 | 0.0287 | 0.188 |
| 51 | 19.54 | 0.2331 | 0.5380 | 1.1157 | 0.0672 | 0.263 |
| 52 | 20.04 | 0.2597 | 0.5961 | 1.2037 | 0.0633 | 0.241 |
| 53 | 26.30 | 0.3548 | 1.1066 | 2.3097 | 0.0212 | 0.141 |
| 54 | 26.92 | 0.2898 | 0.6865 | 1.3510 | 0.0006 | 0.232 |
| 55 | 26.93 | 0.3173 | 0.7196 | 1.3971 | 0.0124 | 0.217 |
| 56 | 27.38 | 0.1938 | 0.4252 | 0.8285 | 0.0621 | 0.327 |
| 57 | 27.51 | 0.5861 | 1.0101 | 1.8186 | 0.0441 | 0.151 |
| 58 | 27.55 | 0.1956 | 0.3871 | 0.7251 | 0.0340 | 0.378 |
| 59 | 28.13 | 0.4053 | 0.7941 | 1.4609 | 0.0765 | 0.183 |
| 60 | 28.59 | 0.3469 | 0.6667 | 1.2259 | 0.0002 | 0.239 |
| 61 | 30.65 | 0.2426 | 0.4852 | 0.8946 | 0.0000 | 0.328 |
| 62 | 31.17 | 0.2483 | 0.4311 | 0.7584 | 0.1348 | 0.281 |
| 63 | 31.90 | 0.3113 | 0.4969 | 0.8506 | 0.0000 | 0.320 |
| 64 | 32.27 | 0.4429 | 0.7090 | 1.2134 | 0.2454 | 0.167 |
| 65 | 105.54 | 0.0110 | 0.0429 | 0.0942 | the rule fails | none |
| 66 | 105.63 | 0.0006 | 0.0046 | 0.0117 | the rule fails | none |
| 67 | 105.68 | 0.0024 | 0.0269 | 0.0718 | the rule fails | none |
| 68 | 105.80 | 0.0082 | 0.0251 | 0.0511 | 3.0395 | 0.0519 |
| 69 | 112.03 | 0.0116 | 0.0198 | 0.0336 | the rule fails | none |
| 70 | 112.04 | 0.0112 | 0.0190 | 0.0322 | the rule fails | none |
| 71 | 112.17 | 0.0462 | 0.0702 | 0.1133 | the rule fails | none |
| 72 | 112.17 | 0.0455 | 0.0695 | 0.1126 | the rule fails | none |

Over the whole mesh at 300 K, with the branches numbered by frequency and the means weighted by heat capacity:

| Branch | Mean THz | Heat capacity (kJ/(m³ K)) | Mean speed (km/s) | Mean width (THz) | Particle conductivity (mW/(m K)) |
| --- | --- | --- | --- | --- | --- |
| 1 | 1.30 | 60.6 | 1.383 | 0.0166 | 609.1 |
| 2 | 1.45 | 60.5 | 1.270 | 0.0180 | 625.2 |
| 3 | 1.72 | 60.4 | 1.107 | 0.0188 | 480.6 |
| 4 | 1.85 | 60.6 | 0.754 | 0.0185 | 142.9 |
| 5 | 2.03 | 60.5 | 0.838 | 0.0190 | 173.8 |
| 6 | 2.19 | 60.4 | 0.701 | 0.0160 | 127.9 |
| 7 | 2.36 | 60.3 | 0.812 | 0.0214 | 142.7 |
| 8 | 2.51 | 60.2 | 0.839 | 0.0296 | 102.1 |
| 9 | 2.72 | 60.1 | 0.840 | 0.0404 | 77.5 |
| 10 | 2.83 | 60.0 | 0.737 | 0.0445 | 55.8 |
| 11 | 3.08 | 59.8 | 0.777 | 0.0432 | 76.4 |
| 12 | 3.14 | 59.8 | 0.711 | 0.0448 | 53.4 |
| 13 | 3.70 | 59.3 | 1.793 | 0.0939 | 134.1 |
| 14 | 3.90 | 59.1 | 2.093 | 0.1298 | 129.7 |
| 15 | 4.54 | 58.4 | 1.923 | 0.1648 | 93.8 |
| 16 | 4.92 | 58.0 | 1.632 | 0.1588 | 71.7 |
| 17 | 5.29 | 57.5 | 1.574 | 0.1565 | 72.8 |
| 18 | 5.61 | 57.1 | 1.584 | 0.1578 | 61.1 |
| 19 | 6.00 | 56.5 | 1.267 | 0.1437 | 39.3 |
| 20 | 6.40 | 56.0 | 1.107 | 0.1751 | 27.2 |
| 21 | 6.94 | 55.1 | 1.271 | 0.1871 | 36.4 |
| 22 | 7.26 | 54.6 | 1.047 | 0.1552 | 26.2 |
| 23 | 7.67 | 53.9 | 0.845 | 0.1687 | 14.8 |
| 24 | 7.90 | 53.5 | 0.980 | 0.1793 | 17.3 |
| 25 | 8.58 | 52.3 | 1.086 | 0.2602 | 15.0 |
| 26 | 8.91 | 51.7 | 1.241 | 0.2679 | 19.9 |
| 27 | 9.26 | 51.0 | 1.118 | 0.2627 | 14.4 |
| 28 | 9.46 | 50.6 | 1.100 | 0.2737 | 14.8 |
| 29 | 10.87 | 47.7 | 1.109 | 0.3722 | 17.0 |
| 30 | 10.97 | 47.5 | 1.002 | 0.3955 | 12.9 |
| 31 | 11.25 | 46.9 | 0.704 | 0.4597 | 5.0 |
| 32 | 11.38 | 46.6 | 0.839 | 0.4329 | 7.7 |
| 33 | 12.30 | 44.6 | 0.948 | 0.4771 | 5.4 |
| 34 | 12.46 | 44.3 | 0.825 | 0.4574 | 4.2 |
| 35 | 12.80 | 43.5 | 0.746 | 0.4555 | 3.5 |
| 36 | 12.97 | 43.2 | 0.623 | 0.5097 | 2.5 |
| 37 | 13.27 | 42.5 | 0.778 | 0.4815 | 3.8 |
| 38 | 13.44 | 42.1 | 0.801 | 0.4792 | 3.7 |
| 39 | 13.83 | 41.2 | 0.941 | 0.4720 | 6.0 |
| 40 | 14.28 | 40.2 | 1.138 | 0.5104 | 8.6 |
| 41 | 14.83 | 39.0 | 0.714 | 0.3622 | 3.7 |
| 42 | 14.89 | 38.8 | 0.679 | 0.3777 | 3.3 |
| 43 | 15.16 | 38.2 | 1.094 | 0.5207 | 6.9 |
| 44 | 15.29 | 37.9 | 1.023 | 0.5837 | 7.0 |
| 45 | 15.70 | 37.0 | 0.805 | 0.7482 | 2.9 |
| 46 | 15.83 | 36.7 | 0.878 | 0.7241 | 3.8 |
| 47 | 16.28 | 35.7 | 1.164 | 0.6384 | 4.8 |
| 48 | 16.58 | 35.0 | 1.346 | 0.6672 | 5.8 |
| 49 | 19.07 | 29.6 | 1.209 | 0.9337 | 2.9 |
| 50 | 19.55 | 28.6 | 0.561 | 0.8047 | 0.9 |
| 51 | 19.87 | 28.0 | 0.838 | 0.7361 | 1.9 |
| 52 | 20.07 | 27.6 | 0.547 | 0.7249 | 0.8 |
| 53 | 26.42 | 16.4 | 0.278 | 0.9393 | 0.1 |
| 54 | 26.62 | 16.1 | 0.435 | 0.8221 | 0.2 |
| 55 | 27.22 | 15.3 | 0.633 | 0.7070 | 0.6 |
| 56 | 27.43 | 15.0 | 0.693 | 0.7259 | 0.7 |
| 57 | 27.82 | 14.4 | 0.547 | 0.7319 | 0.3 |
| 58 | 27.98 | 14.2 | 0.799 | 0.7687 | 0.8 |
| 59 | 28.28 | 13.8 | 0.535 | 0.8230 | 0.3 |
| 60 | 28.41 | 13.7 | 0.414 | 0.8289 | 0.2 |
| 61 | 30.91 | 10.8 | 0.402 | 0.5466 | 0.2 |
| 62 | 31.16 | 10.5 | 0.521 | 0.5179 | 0.4 |
| 63 | 32.14 | 9.6 | 0.434 | 0.7959 | 0.1 |
| 64 | 32.29 | 9.4 | 0.277 | 0.9106 | 0.1 |
| 65 | 105.63 | 0.0 | 0.180 | the rule fails | 0.0 |
| 66 | 105.67 | 0.0 | 0.160 | the rule fails | 0.0 |
| 67 | 105.85 | 0.0 | 0.466 | the rule fails | 0.0 |
| 68 | 105.91 | 0.0 | 0.477 | 2.3118 | 0.0 |
| 69 | 112.07 | 0.0 | 0.100 | the rule fails | 0.0 |
| 70 | 112.10 | 0.0 | 0.107 | the rule fails | 0.0 |
| 71 | 112.16 | 0.0 | 0.099 | the rule fails | 0.0 |
| 72 | 112.19 | 0.0 | 0.124 | the rule fails | 0.0 |

The heat capacity comes to 2.71 MJ/(m³ K), and the last column to 3.59 W/(m K). The mean mode moves at 1.03 km/s and has a width of 0.30 THz, against a mean spacing between branches of 112.28/72 = 1.6 THz. Weighted by the particle conductivity, the median speed is 2.08 km/s, the median lifetime 8.4 ps and the median mean free path 12 nm.

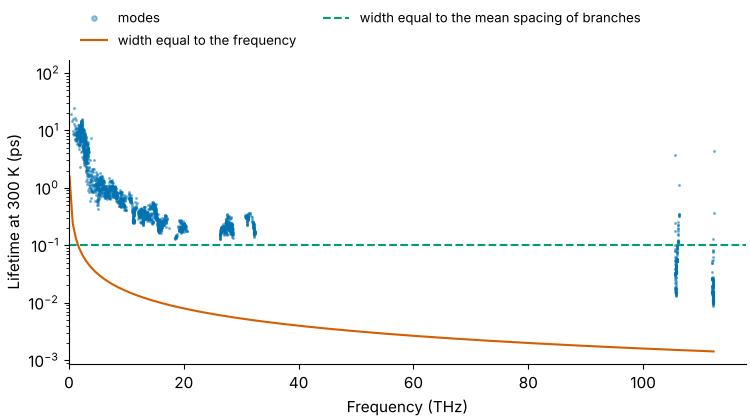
The lifetimes at 300 K of 2,500 modes of S2, picked at random from the mesh's distinct wave vectors. Modes below the dashed line overlap their neighbours, as do some above it where branches crowd. Below the solid line a mode would hardly oscillate, and none of those drawn lies there. The short lifetimes in flat branches from 105.5 THz up are probably artefacts of the rule for isotopes, which fails there.

### The conductivity

Conductivities are in W/(m K). x, y and z are the Cartesian axes in which the conventional cell's unit vectors are a = (1.000, 0.000, 0.000), b = (0.000, 1.000, 0.000), c = (−0.299, 0.000, 0.954).

| T (K) | xx | yy | zz | yz | xz | xy | Mean as particles | Mean between branches | Mean in total | Width ÷ frequency, capped at 100%, mean by heat capacity |
| --- | --- | --- | --- | --- | --- | --- | --- | --- | --- | --- |
| 50 | 48.754 | 25.469 | 16.311 | 0.000 | 4.457 | 0.000 | 30.102 | 0.076 | 30.178 | 0.1% |
| 100 | 20.132 | 11.965 | 7.463 | 0.000 | 1.260 | 0.000 | 12.979 | 0.207 | 13.187 | 0.5% |
| 150 | 12.156 | 7.787 | 4.873 | 0.000 | 0.547 | 0.000 | 7.968 | 0.304 | 8.272 | 1.0% |
| 200 | 8.687 | 5.806 | 3.663 | 0.000 | 0.286 | 0.000 | 5.675 | 0.377 | 6.052 | 1.5% |
| 300 | 5.675 | 3.960 | 2.559 | 0.000 | 0.096 | 0.000 | 3.585 | 0.479 | 4.065 | 2.5% |
| 400 | 4.344 | 3.103 | 2.058 | 0.000 | 0.028 | 0.000 | 2.623 | 0.545 | 3.168 | 3.4% |
| 500 | 3.597 | 2.612 | 1.777 | 0.000 | −0.004 | 0.000 | 2.071 | 0.591 | 2.662 | 4.3% |
| 600 | 3.118 | 2.296 | 1.597 | 0.000 | −0.022 | 0.000 | 1.713 | 0.624 | 2.337 | 5.2% |
| 750 | 2.652 | 1.989 | 1.425 | 0.000 | −0.035 | 0.000 | 1.362 | 0.660 | 2.022 | 6.5% |
| 900 | 2.347 | 1.789 | 1.314 | 0.000 | −0.043 | 0.000 | 1.131 | 0.686 | 1.817 | 7.8% |

At 300 K the principal values are 2.56, 3.96 and 5.68, and the terms between branches give 12% of the mean. From 300 to 600 K the mean goes as T to the power −0.80, where particles with a classical heat capacity would give −1. The value at 50 K hangs on few modes, and is the least sure.

With the heat capacity C, the mean conductivity gives the diffusivity κ/C, which sets how fast a change of temperature spreads, and the effusivity √(κC), which sets how much heat a surface takes up.

| T (K) | κ (W/(m K)) | C (MJ/(m³ K)) | Diffusivity (mm²/s) | Effusivity (W √s/(m² K)) |
| --- | --- | --- | --- | --- |
| 100 | 13.2 | 1.21 | 10.9 | 3990 |
| 300 | 4.06 | 2.71 | 1.50 | 3320 |
| 600 | 2.34 | 3.47 | 0.674 | 2850 |

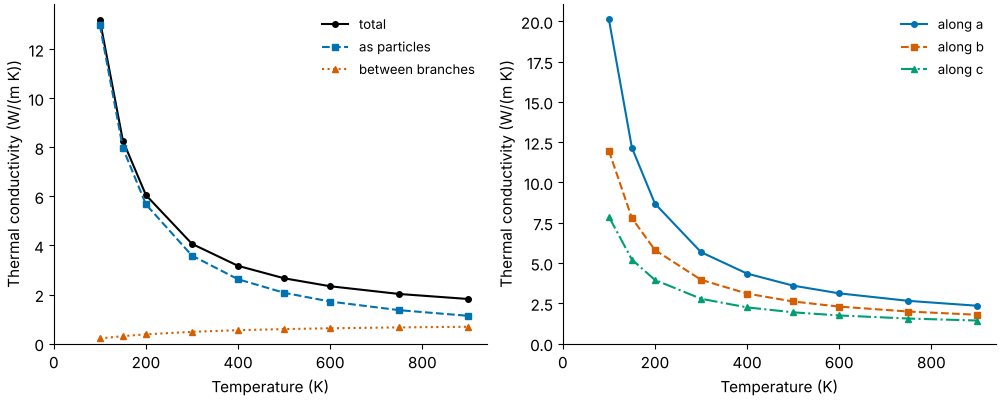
The lattice's thermal conductivity of S2, from the first run (on a mesh, with Lorentzian lines), as the mean over directions with its two parts (left), and in total along the conventional cell's axes (right).

### Which phonons carry it

| Frequency (THz) | Particle conductivity at 300 K (mW/(m K)) |
| --- | --- |
| 0.00 to 5.61 | 3192.6 |
| 5.61 to 11.23 | 293.9 |
| 11.23 to 16.84 | 86.4 |
| 16.84 to 22.46 | 8.2 |
| 22.46 to 28.07 | 2.6 |
| 28.07 to 33.69 | 1.5 |
| 33.69 to 39.30 | 0.0 |
| 39.30 to 44.92 | 0.0 |
| 44.92 to 50.53 | 0.0 |
| 50.53 to 56.15 | 0.0 |
| 56.15 to 61.76 | 0.0 |
| 61.76 to 67.38 | 0.0 |
| 67.38 to 72.99 | 0.0 |
| 72.99 to 78.60 | 0.0 |
| 78.60 to 84.22 | 0.0 |
| 84.22 to 89.83 | 0.0 |
| 89.83 to 95.45 | 0.0 |
| 95.45 to 101.06 | 0.0 |
| 101.06 to 106.68 | 0.0 |
| 106.68 to 112.29 | 0.0 |

| Mean free path up to (nm) | Share of the particle conductivity |
| --- | --- |
| 0.24 | 0.4% |
| 0.48 | 1.8% |
| 0.96 | 4.7% |
| 1.9 | 11.4% |
| 3.9 | 23.0% |
| 7.7 | 38.5% |
| 15 | 58.9% |
| 31 | 76.5% |
| 62 | 87.5% |
| 124 | 95.8% |

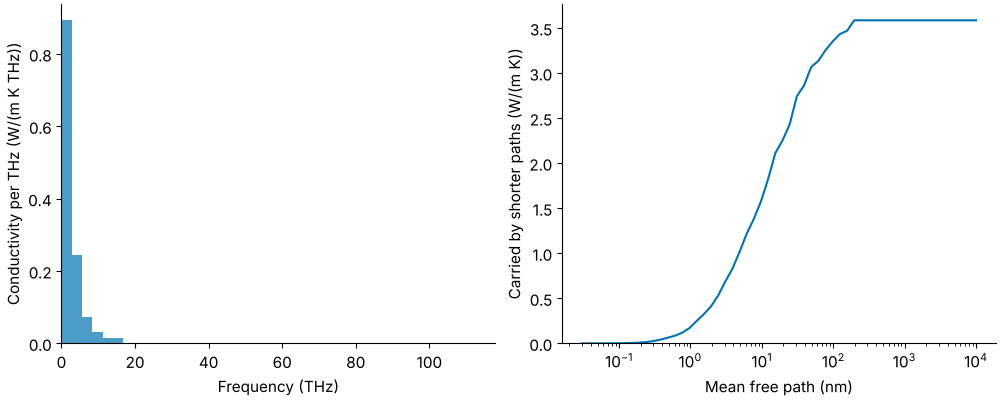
Which phonons of S2 carry the particle part of the conductivity at 300 K, by frequency (left) and accumulated over mean free path (right). Half of it comes from under 1.9 THz, and half from paths shorter than 12 nm.

Walls a distance L apart add a rate of about v/L to each mode. This is the mean conductivity with them, taking the terms between branches as unchanged, beside that of an isotopically pure crystal.

| T (K) | Large crystal | L = 10 nm | L = 30 nm | L = 100 nm | L = 1,000 nm | No isotopes |
| --- | --- | --- | --- | --- | --- | --- |
| 100 | 13.2 | 2.66 | 4.80 | 7.68 | 11.8 | 13.6 |
| 300 | 4.06 | 2.19 | 2.88 | 3.48 | 3.98 | 4.10 |
| 600 | 2.34 | 1.70 | 1.98 | 2.19 | 2.32 | 2.35 |

### Convergence

At 300 K, as means over directions in W/(m K):

| Run | Wave vectors | Range of the constants (Å) | As particles | Between branches | Total |
| --- | --- | --- | --- | --- | --- |
| Main | 252 | 4.84 | 3.585 | 0.479 | 4.065 |
| Coarser mesh | 100 | 4.84 | 3.376 | 0.442 | 3.818 |
| Coarser mesh and shorter range | 100 | 3.97 | 3.344 | 0.443 | 3.787 |

The bar below also uses the test against r²SCAN+rVV10 that was made for the thermal expansion, in which the potential's harmonic forces were 1.01 times DFT's, and its anharmonic ones 1.00 times.

The runs' differences give an error bar on the mean at 300 K. Where the finer mesh gives more, what a mesh misses is taken to go as its spacing. The particle part goes as the harmonic constants to the power 3.5, over the square of the cubic ones, and the coherence roughly as the root of the harmonic ones. Scaling each set to match DFT's forces gives the last two rows.

| Source | Arithmetic | Change (W/(m K)) |
| --- | --- | --- |
| Mesh, carried on to an endless one | (4.065 − 3.818)/(∛(252/100) − 1) | 0.685 |
| Range of the constants | 3.787 − 3.818 | −0.031 |
| The potential against DFT, in the particle part | 3.585 × (1.00²/1.01^3.5 − 1) | −0.123 |
| The potential against DFT, in the coherence | 0.479 × (1/√1.01 − 1) | −0.002 |

The root of the sum of their squares is 0.697 W/(m K).

A finite mesh misses the longest sound waves, and relaxation times treat collisions that keep the crystal momentum as if they resisted the flow. Both tend to make the value too low, and leaving out four-phonon scattering and defects makes it too high.

## The polymorph's values

At 300 K the mean is 4.1 ± 0.7 W/(m K). That bar is the mean's alone, and covers the mesh and the range of the third-order constants, and the potential's difference from DFT. It doesn't cover the harmonic supercell's size, four-phonon scattering, the shift of frequencies with temperature or defects, which may matter more.

At 300 K S2 conducts 5.68, 3.96 and 2.78 W/(m K) along its conventional axes a, b and c. Half of its particle part comes from mean free paths under 12 nm, and grains of 30 nm would bring the mean down to 2.88 W/(m K).

A screw axis or glide plane pairs bands on the zone's faces. Where the mesh has points there, their heat can be counted as coherence, so that share may be too high and the particle part too low. The total is hardly affected, but the figures for grains and free paths rest on the particle part. In S2 48% of the rms force at 100 K isn't harmonic, so its values at that temperature and above are rough. No separate long-range electric term is added to the phonons, so the splitting of longitudinal from transverse optical modes is missing at Γ and rough near it. The values are for a perfect crystal, and assume that the phase survives at each temperature.




Further known sources of error: the mesh of k-points or wave vectors.